# Growing a film: the amorphous limit and substrates: CeCr2AgO8, polymorph S1

The nominal charges in CeCr2AgO8 are Ce +3, Cr +6, Ag +1 and O -2.

Five copies of S1, of 96 atoms each, were melted in the learned potential at 2500 K, which is superheated and no melting point, and held there for 8 ps. Each liquid was relaxed as it stood, and also cooled from 1875 to 500 K at 43 K/ps and then relaxed.

To melt it, the crystal was expanded and heated in steps. The slowest element's mean square displacement in each step, as the median of the five, and then in each held liquid over its second half:
```
1200 K  0.64 Å²
1600 K  2.19 Å²
2000 K  3.44 Å²
2500 K  8.72 Å²
in the liquids: 12.7 8.5 9.5 10.0 10.4 Å²
```

Energies in meV/atom at 0 K. Strongest Bragg peak (S1 has 0.62; above 0.5 not counted as a glass). Share of the nominal anions bonded to another one.
```
melt  quench   E - E(S1)  V/V(S1)  Bragg peak  paired anions
   1  at once     +107.4     1.06        0.22           0.00
   2  at once     +103.7     1.15        0.14           0.00
   3  at once     +106.2     1.08        0.15           0.00
   4  at once     +117.4     1.10        0.18           0.00
   5  at once      +90.2     1.07        0.17           0.00
   1  cooled       +66.7     1.09        0.12           0.00
   2  cooled       +65.3     1.09        0.15           0.00
   3  cooled       +63.2     1.08        0.14           0.00
   4  cooled       +62.5     1.07        0.16           0.00
   5  cooled       +72.1     1.09        0.20           0.00
at once: 5 glasses, lowest +90.2, mean +105.0, standard deviation 9.8
cooled: 5 glasses, lowest +62.5, mean +66.0, standard deviation 3.8
```

The samples are small and were cooled in picoseconds, so a real amorphous film would lie lower, and the limit is an upper bound. The standard deviation is between melts, and leaves out the error of the potential. Only lattices were compared, with nothing calculated of the interface or of reactions at it. Matches in large cells often arise by chance.

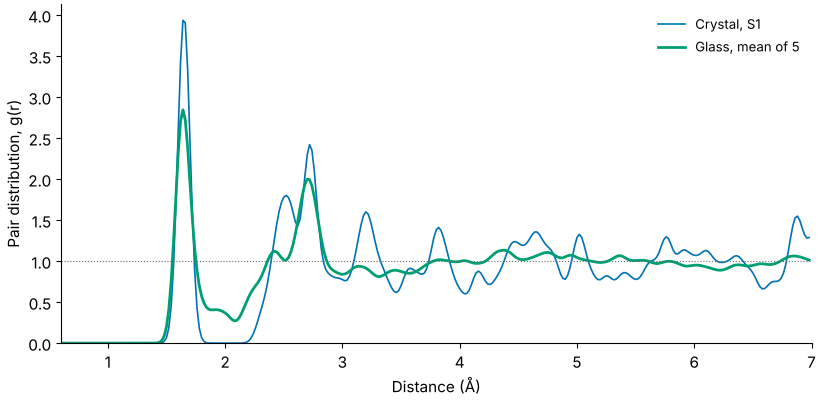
The pair distribution of all atoms in S1 and in the cooled glasses, broadened by 0.05 Å.

Each close polymorph's matches follow. Planes are indexed in the conventional cell on the first line, and a positive strain stretches the film.

```
S1: P-1, a b c 5.764 6.790 8.201, angles 91.7 95.0 97.9, from DFT
substrate  face        film plane  cells, film:substrate  area (Å²)  film's strains (%)
Ge         (1 1 1)     (1 0 0)                       1:4       55.4  +2.46 -2.91
GaAs       (1 1 1)     (1 0 0)                       1:4       55.3  +2.38 -2.99
Cu         (1 1 1)     (1 0 0)                      2:20      109.8  +1.23 -2.56
CdTe       (1 1 1)     (1 0 0)                       2:6      110.6  +2.38 -2.99
substrates that match: 4 of 29
```

```
F1: I4_1/a, a b c 5.075 5.075 11.621, angles 90.0 90.0 90.0, from DFT, at this ordering's positions with shared sites taken as one
substrate  face        film plane  cells, film:substrate  area (Å²)  film's strains (%)
Au         (1 1 1)     (1 0 0)                       1:8       58.3  -0.14 -0.98
MgO        (1 1 1)     (1 0 0)                       1:8       60.7  +1.89 +1.04
Al2O3      (0 1 -1 2)  (1 0 3)                       2:4       97.2  +0.83 -0.81
Pt         (1 1 1)     (1 1 2)                      2:15      100.2  +1.69 +0.56
KCl        (0 0 1)     (1 1 2)                       2:5       97.0  +2.00 -2.95
MgAl2O4    (1 1 1)     (1 0 0)                       2:4      112.6  -1.86 -2.69
substrates that match: 6 of 29
```

```
F2: P-1, a b c 8.252 9.686 9.723, angles 94.1 113.5 113.6, from DFT, at this ordering's positions with shared sites taken as one
substrate  face        film plane  cells, film:substrate  area (Å²)  film's strains (%)
MgO        (1 1 0)     (0 1 0)                       1:6       74.4  +2.25 -1.16
substrates that match: 1 of 29
```

```
S44: P-1, a b c 6.800 6.988 7.214, angles 79.1 83.1 87.7, from DFT
substrate  face        film plane  cells, film:substrate  area (Å²)  film's strains (%)
Cu         (1 1 1)     (0 1 1)                      1:11       60.4  +0.58 -2.13
MgO        (1 1 0)     (1 0 0)                       2:8       99.2  +1.10 -0.93
InP        (1 1 0)     (1 0 0)                       2:4       98.0  +0.51 -1.50
Pt         (1 1 1)     (1 0 0)                      2:15      100.2  +1.91 -0.64
BaF2       (0 0 1)     (0 0 1)                       2:5       95.0  +2.53 -2.38
TiO2       (1 1 0)     (0 0 1)                       2:5       95.6  +2.61 -1.86
substrates that match: 7 of 29, the first 6 shown
```

```
S6: P-1, a b c 6.845 6.877 7.611, angles 100.6 114.1 98.5, from DFT
substrate  face        film plane  cells, film:substrate  area (Å²)  film's strains (%)
SrTiO3     (0 0 1)     (1 -1 0)                      1:4       60.7  +2.89 -2.90
MgO        (1 1 1)     (0 0 1)                      2:12       91.1  -0.76 -1.44
LiNbO3     (0 0 0 1)   (0 0 1)                       2:4       90.6  -1.00 -1.67
Si         (0 0 1)     (1 0 -1)                      2:7      103.4  +1.76 -1.74
GaP        (0 0 1)     (1 0 -1)                      2:7      103.5  +1.84 -1.66
CaF2       (0 0 1)     (1 0 -1)                      2:7      102.5  +1.35 -2.14
substrates that match: 11 of 29, the first 6 shown
```

```
S46: C2/m, a b c 9.721 7.219 10.332, angles 90.0 114.2 90.0, from DFT
substrate  face        film plane  cells, film:substrate  area (Å²)  film's strains (%)
InP        (1 1 0)     (1 0 0)                       1:3       73.5  -0.13 -1.32
MgO        (0 0 1)     (0 0 1)                       2:8       70.1  +2.96 -2.96
MgF2       (1 1 0)     (1 1 0)                       2:6      118.1  +1.92 -1.88
LiF        (0 0 1)     (1 1 -1)                     2:15      118.6  +1.02 -2.80
substrates that match: 4 of 29
```

```
S64: P-1, a b c 6.535 6.911 7.149, angles 89.7 89.8 77.4, from DFT
substrate  face        film plane  cells, film:substrate  area (Å²)  film's strains (%)
InP        (1 1 1)     (1 1 0)                       1:4       60.0  +0.85 -1.08
CaF2       (1 1 1)     (0 0 1)                       2:7       88.8  +1.82 -1.08
Si         (1 1 1)     (0 0 1)                       2:7       89.5  +2.23 -0.68
GaP        (1 1 1)     (0 0 1)                       2:7       89.7  +2.32 -0.60
Pt         (1 1 1)     (1 0 0)                      2:15      100.2  +1.10 +0.35
Cu         (1 1 1)     (0 1 0)                      2:17       93.3  +2.41 -2.47
substrates that match: 11 of 29, the first 6 shown
```

```
S12: P-1, a b c 5.999 6.011 9.640, angles 84.3 88.1 73.4, from DFT, at this ordering's positions with shared sites taken as one
substrate  face        film plane  cells, film:substrate  area (Å²)  film's strains (%)
LaAlO3     (0 1 -1 2)  (1 0 0)                       2:4      114.4  +0.82 -1.65
CaF2       (0 0 1)     (1 0 0)                       2:8      117.2  +2.12 -0.50
TiO2       (1 1 0)     (0 1 0)                       2:6      114.8  +1.75 -2.42
Si         (0 0 1)     (1 0 0)                       2:8      118.1  +2.53 -0.10
GaP        (0 0 1)     (1 0 0)                       2:8      118.3  +2.62 -0.02
MgF2       (1 1 0)     (0 1 0)                       2:6      118.1  +2.82 -0.60
substrates that match: 6 of 29
```

```
S3: P-1, a b c 6.719 6.758 7.692, angles 112.6 102.1 95.2, from DFT
substrate  face        film plane  cells, film:substrate  area (Å²)  film's strains (%)
Cu         (1 1 1)     (0 1 0)                       1:9       49.4  +0.09 -2.30
CaF2       (1 1 0)     (0 1 -1)                      2:5      103.6  +0.94 -1.33
Si         (1 1 0)     (0 1 -1)                      2:5      104.4  +1.35 -0.94
GaP        (1 1 0)     (0 1 -1)                      2:5      104.6  +1.43 -0.85
Au         (1 1 1)     (1 0 0)                      2:13       94.8  +0.47 -1.72
MgF2       (1 1 0)     (0 1 0)                       2:5       98.4  -0.32 -2.27
substrates that match: 10 of 29, the first 6 shown
```

Those substrates' conventional cells, in Å, as relaxed in r²SCAN+rVV10:
```
Ge       Fd-3m     5.654 5.654 5.654
GaAs     F-43m     5.649 5.649 5.649
Cu       Fm-3m     3.561 3.561 3.561
CdTe     F-43m     6.523 6.523 6.523
Au       Fm-3m     4.103 4.103 4.103
MgO      Fm-3m     4.187 4.187 4.187
Al2O3    R-3c      4.750 4.750 12.962
Pt       Fm-3m     3.929 3.929 3.929
KCl      Fm-3m     6.230 6.230 6.230
MgAl2O4  Fd-3m     8.064 8.064 8.064
InP      F-43m     5.887 5.887 5.887
BaF2     Fm-3m     6.166 6.166 6.166
TiO2     P4_2/mnm  4.583 4.583 2.951
SrTiO3   Pm-3m     3.897 3.897 3.897
LiNbO3   R3c       5.115 5.115 13.844
Si       Fd-3m     5.434 5.434 5.434
GaP      F-43m     5.439 5.439 5.439
CaF2     Fm-3m     5.413 5.413 5.413
MgF2     P4_2/mnm  4.595 4.595 3.030
LiF      Fm-3m     3.977 3.977 3.977
LaAlO3   R-3c      5.351 5.351 13.075
```
